# Growing a film: the amorphous limit and substrates: Be2VBr8, polymorph S69

The nominal charges in Be2VBr8 are Be +2, V +4 and Br -1.

Five copies of S1, of 110 atoms each, were melted in the learned potential at 2000 K, which is superheated and no melting point, and held there for 8 ps. Each liquid was relaxed as it stood, and also cooled from 1500 to 400 K at 34.4 K/ps and then relaxed.

To melt it, the crystal was expanded and heated in steps. The slowest element's mean square displacement in each step, as the median of the five, and then in each held liquid over its second half:
```
1200 K  0.79 Å²
1600 K  1.94 Å²
2000 K  6.31 Å²
in the liquids: 10.8 14.7 9.5 18.1 13.1 Å²
```

Energies in meV/atom at 0 K. Strongest Bragg peak (S1 has 0.94; above 0.5 not counted as a glass). Share of the nominal anions bonded to another one.
```
melt  quench   E - E(S1)  V/V(S1)  Bragg peak  paired anions
   1  at once      +99.6     1.20        0.17           0.07
   2  at once      +84.4     1.24        0.11           0.11
   3  at once     +107.4     1.17        0.12           0.14
   4  at once     +106.0     1.22        0.20           0.07
   5  at once     +104.8     1.21        0.15           0.10
   1  cooled       +65.2     1.21        0.11           0.05
   2  cooled       +60.3     1.23        0.17           0.07
   3  cooled       +68.9     1.23        0.19           0.09
   4  cooled       +63.9     1.24        0.16           0.03
   5  cooled       +64.4     1.22        0.16           0.05
at once: 5 glasses, lowest +84.4, mean +100.4, standard deviation 9.4
cooled: 5 glasses, lowest +60.3, mean +64.5, standard deviation 3.1
```

The samples are small and were cooled in picoseconds, so a real amorphous film would lie lower, and the limit is an upper bound. The standard deviation is between melts, and leaves out the error of the potential. Only lattices were compared, with nothing calculated of the interface or of reactions at it. Matches in large cells often arise by chance. The glasses have more bonds between anions than the crystal, so they aren't quite the same compound in another arrangement.

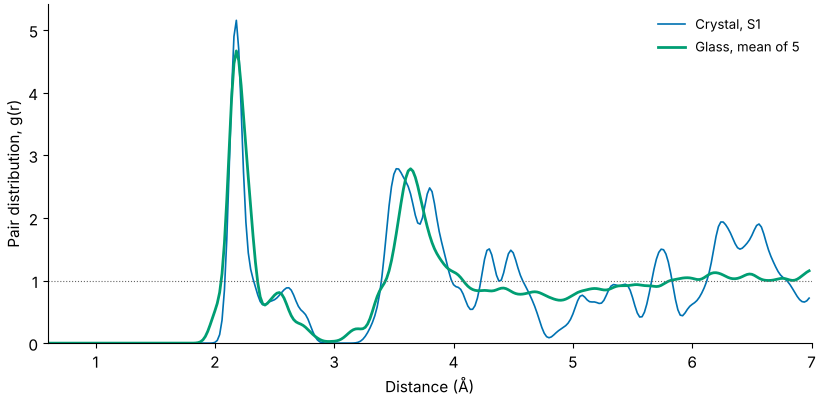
The pair distribution of all atoms in S1 and in the cooled glasses, broadened by 0.05 Å.

Each close polymorph's matches follow. Planes are indexed in the conventional cell on the first line, and a positive strain stretches the film.

```
S69: C2, a b c 11.942 5.543 11.045, angles 90.0 117.5 90.0, from DFT
substrate  face        film plane  cells, film:substrate  area (Å²)  film's strains (%)
GaP        (0 0 1)     (1 0 0)                       1:4       59.2  -1.51 -1.87
Si         (0 0 1)     (1 0 0)                       1:4       59.1  -1.59 -1.95
Pt         (1 1 1)     (2 0 -1)                      1:8       53.5  +0.24 -2.15
CaF2       (0 0 1)     (1 0 0)                       1:4       58.6  -1.98 -2.34
NaCl       (0 0 1)     (1 0 0)                       1:4       61.6  +0.52 +0.15
SrTiO3     (0 0 1)     (1 0 0)                       1:4       60.7  -0.20 -0.57
substrates that match: 14 of 29, the first 6 shown
```

```
S63: P1, a b c 5.542 11.919 19.632, angles 95.1 90.0 90.0, from DFT
substrate  face        film plane  cells, film:substrate  area (Å²)  film's strains (%)
KTaO3      (1 1 0)     (0 0 1)                       1:3       67.3  +1.62 +0.22
SrTiO3     (1 1 0)     (0 0 1)                       1:3       64.4  -0.55 -1.91
GaAs       (1 1 0)     (0 0 1)                       1:3       67.7  +1.95 +0.55
Ge         (1 1 0)     (0 0 1)                       1:3       67.8  +2.03 +0.63
ZnO        (0 0 0 1)   (0 1 0)                      1:12      108.5  +0.98 -1.26
Pt         (1 1 1)     (0 1 0)                      1:16      106.9  +0.26 -1.96
substrates that match: 11 of 29, the first 6 shown
```

```
S58: C2, a b c 29.385 5.550 11.943, angles 90.0 96.2 90.0, from DFT
substrate  face        film plane  cells, film:substrate  area (Å²)  film's strains (%)
KTaO3      (1 1 0)     (1 0 0)                       1:3       67.3  +1.47 +0.03
GaAs       (1 1 0)     (1 0 0)                       1:3       67.7  +1.80 +0.35
Ge         (1 1 0)     (1 0 0)                       1:3       67.8  +1.88 +0.43
SrTiO3     (1 1 0)     (1 0 0)                       1:3       64.4  -0.69 -2.11
ZnO        (0 0 0 1)   (0 0 1)                       1:9       81.4  +0.84 -1.05
Pt         (1 1 1)     (0 0 1)                      1:12       80.2  +0.11 -1.76
substrates that match: 9 of 29, the first 6 shown
```

```
S65: P2_12_12, a b c 5.528 5.550 21.045, angles 90.0 90.0 90.0, from DFT
substrate  face        film plane  cells, film:substrate  area (Å²)  film's strains (%)
NaCl       (0 0 1)     (0 0 1)                       1:2       30.8  +0.42 +0.03
SrTiO3     (0 0 1)     (0 0 1)                       1:2       30.4  -0.30 -0.69
LiF        (0 0 1)     (0 0 1)                       1:4       31.6  +1.75 +1.35
KTaO3      (0 0 1)     (0 0 1)                       1:2       31.7  +1.87 +1.47
GaP        (0 0 1)     (0 0 1)                       1:2       29.6  -1.61 -1.99
Si         (0 0 1)     (0 0 1)                       1:2       29.5  -1.69 -2.07
substrates that match: 12 of 29, the first 6 shown
```

```
S57: Ccce, a b c 10.933 21.355 5.538, angles 90.0 90.0 90.0, from DFT
substrate  face        film plane  cells, film:substrate  area (Å²)  film's strains (%)
GaP        (0 0 1)     (0 1 0)                       1:4       59.2  -0.50 -1.79
Si         (0 0 1)     (0 1 0)                       1:4       59.1  -0.59 -1.88
CaF2       (0 0 1)     (0 1 0)                       1:4       58.6  -0.99 -2.27
SrTiO3     (0 0 1)     (0 1 0)                       1:4       60.7  +0.82 -0.49
NaCl       (0 0 1)     (0 1 0)                       1:4       61.6  +1.55 +0.23
KTaO3      (1 1 0)     (1 1 0)                       1:3       67.3  +1.68 -0.41
substrates that match: 14 of 29, the first 6 shown
```

```
S154: I-4, a b c 5.531 5.531 43.259, angles 90.0 90.0 90.0, from DFT
substrate  face        film plane  cells, film:substrate  area (Å²)  film's strains (%)
SrTiO3     (0 0 1)     (0 0 1)                       1:2       30.4  -0.35 -0.35
NaCl       (0 0 1)     (0 0 1)                       1:2       30.8  +0.37 +0.37
GaP        (0 0 1)     (0 0 1)                       1:2       29.6  -1.66 -1.66
LiF        (0 0 1)     (0 0 1)                       1:4       31.6  +1.69 +1.69
Si         (0 0 1)     (0 0 1)                       1:2       29.5  -1.74 -1.74
KTaO3      (0 0 1)     (0 0 1)                       1:2       31.7  +1.82 +1.82
substrates that match: 11 of 29, the first 6 shown
```

```
S62: P-1, a b c 5.542 10.203 11.929, angles 94.6 90.1 105.7, from DFT
substrate  face        film plane  cells, film:substrate  area (Å²)  film's strains (%)
Pt         (1 1 1)     (0 0 1)                       1:8       53.5  +0.25 -2.02
KTaO3      (1 1 0)     (0 1 0)                       1:3       67.3  +1.61 +0.14
GaAs       (1 1 0)     (0 1 0)                       1:3       67.7  +1.94 +0.46
SrTiO3     (1 1 0)     (0 1 0)                       1:3       64.4  -0.56 -2.00
Ge         (1 1 0)     (0 1 0)                       1:3       67.8  +2.02 +0.55
ZnO        (0 0 0 1)   (0 1 -1)                      1:9       81.4  +0.97 -1.77
substrates that match: 11 of 29, the first 6 shown
```

```
S1: P-1, a b c 6.268 7.582 13.016, angles 106.5 97.2 90.1, from DFT
substrate  face        film plane  cells, film:substrate  area (Å²)  film's strains (%)
SiC        (0 0 0 1)   (0 1 -1)                     1:10       81.8  +2.69 -1.94
CaF2       (1 1 1)     (1 0 -1)                      1:8      101.5  +1.08 +0.23
Si         (1 1 1)     (1 0 -1)                      1:8      102.3  +1.49 +0.63
GaP        (1 1 1)     (1 0 -1)                      1:8      102.5  +1.57 +0.72
LiF        (0 0 1)     (0 1 1)                      1:13      102.8  +0.70 -2.74
substrates that match: 5 of 29
```

```
S2: P-1, a b c 6.262 7.576 24.823, angles 89.9 88.6 89.9, from DFT
substrate  face        film plane  cells, film:substrate  area (Å²)  film's strains (%)
Pt         (1 1 1)     (0 0 1)                      2:14       93.6  +1.65 -2.99
substrates that match: 1 of 29
```

```
S5: P1, a b c 6.262 7.575 12.959, angles 73.5 89.1 89.9, from DFT
substrate  face        film plane  cells, film:substrate  area (Å²)  film's strains (%)
BaF2       (1 1 0)     (0 1 0)                       1:3       80.6  +1.18 -1.76
Pt         (1 1 1)     (0 0 1)                      2:14       93.6  +1.66 -2.98
substrates that match: 2 of 29
```

```
S4: P-1, a b c 6.260 7.570 13.183, angles 106.0 99.8 90.2, from DFT
substrate  face        film plane  cells, film:substrate  area (Å²)  film's strains (%)
CaF2       (1 1 1)     (1 0 -1)                      1:8      101.5  +1.68 +0.68
Si         (1 1 1)     (1 0 -1)                      1:8      102.3  +2.09 +1.09
GaP        (1 1 1)     (1 0 -1)                      1:8      102.5  +2.18 +1.17
Pt         (1 1 1)     (0 0 1)                      2:14       93.6  +1.69 -2.91
substrates that match: 4 of 29
```

```
S3: P1, a b c 6.265 7.568 25.070, angles 94.5 96.1 90.2, from DFT
substrate  face        film plane  cells, film:substrate  area (Å²)  film's strains (%)
Pt         (1 1 1)     (0 0 1)                      2:14       93.6  +1.60 -2.89
substrates that match: 1 of 29
```

```
S7: P1, a b c 6.261 7.567 24.959, angles 85.9 87.5 89.9, from DFT
substrate  face        film plane  cells, film:substrate  area (Å²)  film's strains (%)
Pt         (1 1 1)     (0 0 1)                      2:14       93.6  +1.67 -2.87
substrates that match: 1 of 29
```

```
S8: P1, a b c 6.266 7.575 12.654, angles 99.1 96.5 90.2, from DFT
substrate  face        film plane  cells, film:substrate  area (Å²)  film's strains (%)
AlN        (0 0 0 1)   (0 1 -1)                     1:10       83.3  -0.72 -1.56
SiC        (0 0 0 1)   (0 1 -1)                     1:10       81.8  -1.60 -2.43
Pt         (1 1 1)     (0 0 1)                      2:14       93.6  +1.59 -2.98
substrates that match: 3 of 29
```

```
S6: P1, a b c 6.269 7.562 25.105, angles 85.6 83.4 89.9, from DFT
substrate  face        film plane  cells, film:substrate  area (Å²)  film's strains (%)
Pt         (1 1 1)     (0 0 1)                      2:14       93.6  +1.54 -2.80
substrates that match: 1 of 29
```

```
S38: C2/m, a b c 13.017 13.870 7.643, angles 90.0 106.2 90.0, from DFT
substrate  face        film plane  cells, film:substrate  area (Å²)  film's strains (%)
MgO        (1 1 1)     (1 0 0)                      1:14      106.3  +2.48 -2.19
substrates that match: 1 of 29
```

Those substrates' conventional cells, in Å, as relaxed in r²SCAN+rVV10:
```
GaP      F-43m     5.439 5.439 5.439
Si       Fd-3m     5.434 5.434 5.434
Pt       Fm-3m     3.929 3.929 3.929
CaF2     Fm-3m     5.413 5.413 5.413
NaCl     Fm-3m     5.551 5.551 5.551
SrTiO3   Pm-3m     3.897 3.897 3.897
KTaO3    Pm-3m     3.982 3.982 3.982
GaAs     F-43m     5.649 5.649 5.649
Ge       Fd-3m     5.654 5.654 5.654
ZnO      P6_3mc    3.231 3.231 5.201
LiF      Fm-3m     3.977 3.977 3.977
SiC      P6_3mc    3.074 3.074 10.063
BaF2     Fm-3m     6.166 6.166 6.166
AlN      P6_3mc    3.101 3.101 4.969
MgO      Fm-3m     4.187 4.187 4.187
```
